# Infrared spectrum and reflectivity: BeXe5Cl12, polymorph S42

The nominal charges in BeXe5Cl12 are Be +2, Xe +2 and Cl -1.

## The lines

A vibration absorbs infrared light if it moves charge. Its dipole p is the sum over the atoms of the Born charge times the mass-weighted eigenvector over the root of the mass. The modes are from r²SCAN+rVV10 and the Born charges from r²SCAN, both in our DFT code. A line's strength, averaged over directions, is 974.88 |p|² in km/mol of cells, with p in e/√amu. For the strongest, at 491 cm⁻¹ (A), that is 974.88 × 1.27836 = 1246.2 km/mol, or 623.1 for each of the cell's 2 formula units.

| cm⁻¹ | µm | Symmetry | Strength (km/mol per formula unit) | Share of all (%) | Share along x, y, z (%) | Kinetic energy and motion |
| --- | --- | --- | --- | --- | --- | --- |
| 12.9 | 773.0 | A | 0.0292 | 0.0 | 3 96 0 | Xe 65%, Cl 34% |
| 13.8 | 725.4 | A | 0.0531 | 0.0 | 81 10 9 | Xe 74%, Cl 26% |
| 16.7 | 599.1 | A | 0.126 | 0.0 | 99 0 1 | Xe 77%, Cl 23% |
| 18.4 | 543.9 | A | 0.105 | 0.0 | 85 2 14 | Xe 82%, Cl 17% |
| 19.4 | 516.3 | A | 0.0210 | 0.0 | 63 1 37 | Xe 66%, Cl 34% |
| 19.9 | 501.3 | A | 0.0205 | 0.0 | 77 20 3 | Xe 61%, Cl 38% |
| 22.0 | 455.0 | A | 0.0375 | 0.0 | 36 4 60 | Xe 62%, Cl 37% |
| 23.4 | 427.6 | A | 0.0064 | 0.0 | 2 52 47 | Xe 68%, Cl 31% |
| 23.9 | 418.5 | A | 0.0004 | 0.0 | 34 37 29 | Xe 74%, Cl 25% |
| 24.5 | 408.3 | A | 0.0439 | 0.0 | 36 1 63 | Xe 66%, Cl 34% |
| 25.2 | 397.5 | A | 0.0571 | 0.0 | 32 68 0 | Xe 67%, Cl 32% |
| 25.7 | 389.8 | A | 0.194 | 0.0 | 19 80 1 | Xe 57%, Cl 42% |
| 26.4 | 378.8 | A | 0.0613 | 0.0 | 67 0 33 | Xe 65%, Cl 35% |
| 27.6 | 362.3 | A | 0.275 | 0.0 | 61 9 29 | Xe 66%, Cl 34% |
| 29.5 | 339.5 | A | 0.0455 | 0.0 | 25 42 33 | Xe 80%, Cl 20% |
| 30.3 | 329.9 | A | 0.165 | 0.0 | 7 93 0 | Xe 64%, Cl 36% |
| 30.8 | 324.9 | A | 0.0321 | 0.0 | 58 39 3 | Xe 64%, Cl 35% |
| 31.4 | 318.0 | A | 0.138 | 0.0 | 82 16 2 | Cl 61%, Xe 35% |
| 32.0 | 312.0 | A | 0.213 | 0.0 | 85 6 9 | Xe 60%, Cl 39% |
| 33.0 | 303.3 | A | 0.0522 | 0.0 | 1 95 4 | Xe 58%, Cl 41% |
| 34.2 | 292.7 | A | 0.0566 | 0.0 | 18 81 1 | Xe 54%, Cl 45% |
| 34.5 | 290.0 | A | 0.228 | 0.0 | 16 82 2 | Xe 51%, Cl 49% |
| 35.9 | 278.2 | A | 0.165 | 0.0 | 17 53 30 | Cl 50%, Xe 50% |
| 37.0 | 270.3 | A | 0.191 | 0.0 | 41 26 33 | Xe 54%, Cl 46% |
| 37.8 | 264.2 | A | 0.0308 | 0.0 | 2 29 69 | Xe 62%, Cl 38% |
| 38.9 | 257.3 | A | 0.0544 | 0.0 | 41 20 39 | Xe 69%, Cl 31% |
| 39.4 | 253.7 | A | 0.526 | 0.0 | 1 98 1 | Cl 54%, Xe 45% |
| 40.4 | 247.5 | A | 0.103 | 0.0 | 83 14 3 | Xe 60%, Cl 40% |
| 41.8 | 239.2 | A | 0.265 | 0.0 | 8 87 5 | Cl 53%, Xe 45% |
| 42.6 | 234.9 | A | 0.522 | 0.0 | 40 60 0 | Cl 52%, Xe 47% |
| 43.2 | 231.3 | A | 0.292 | 0.0 | 61 26 13 | Xe 63%, Cl 36% |
| 44.3 | 225.5 | A | 0.209 | 0.0 | 14 12 73 | Cl 54%, Xe 46% |
| 45.1 | 221.7 | A | 0.628 | 0.1 | 63 32 5 | Xe 54%, Cl 46% |
| 46.8 | 213.6 | A | 0.331 | 0.0 | 37 42 21 | Xe 54%, Cl 45% |
| 47.4 | 210.8 | A | 0.175 | 0.0 | 66 34 0 | Xe 61%, Cl 39% |
| 47.6 | 210.0 | A | 0.374 | 0.0 | 39 40 21 | Cl 59%, Xe 41% |
| 48.7 | 205.3 | A | 0.124 | 0.0 | 37 63 0 | Xe 52%, Cl 47% |
| 49.1 | 203.7 | A | 0.295 | 0.0 | 59 33 8 | Cl 55%, Xe 45% |
| 50.2 | 199.3 | A | 0.153 | 0.0 | 31 2 67 | Xe 52%, Cl 48% |
| 50.7 | 197.1 | A | 0.976 | 0.1 | 93 3 4 | Cl 65%, Xe 35% |
| 51.9 | 192.7 | A | 0.107 | 0.0 | 1 99 0 | Cl 55%, Xe 44% |
| 53.2 | 187.8 | A | 0.330 | 0.0 | 45 40 15 | Xe 61%, Cl 39% |
| 54.3 | 184.2 | A | 0.552 | 0.0 | 41 50 9 | Cl 82%, Xe 18% |
| 56.1 | 178.1 | A | 0.953 | 0.1 | 1 99 0 | Cl 80%, Xe 19% |
| 56.7 | 176.4 | A | 0.702 | 0.1 | 37 6 57 | Cl 74%, Xe 26% |
| 58.1 | 172.0 | A | 0.154 | 0.0 | 1 82 17 | Cl 78%, Xe 22% |
| 59.2 | 168.9 | A | 2.86 | 0.2 | 7 91 2 | Cl 82%, Xe 17% |
| 60.0 | 166.5 | A | 0.591 | 0.1 | 47 51 2 | Cl 80%, Xe 20% |
| 60.8 | 164.4 | A | 1.57 | 0.1 | 69 18 13 | Cl 87% |
| 62.0 | 161.4 | A | 0.174 | 0.0 | 10 89 1 | Cl 77%, Xe 23% |
| 62.9 | 158.9 | A | 0.459 | 0.0 | 54 33 13 | Cl 84%, Xe 16% |
| 63.1 | 158.4 | A | 0.101 | 0.0 | 29 32 40 | Cl 87% |
| 65.3 | 153.2 | A | 0.749 | 0.1 | 93 4 4 | Cl 87% |
| 66.1 | 151.3 | A | 0.767 | 0.1 | 17 68 15 | Cl 89% |
| 66.9 | 149.6 | A | 0.264 | 0.0 | 5 83 12 | Cl 89% |
| 68.2 | 146.7 | A | 2.62 | 0.2 | 89 5 6 | Cl 88% |
| 70.8 | 141.2 | A | 0.725 | 0.1 | 71 0 29 | Cl 90% |
| 72.7 | 137.6 | A | 1.39 | 0.1 | 63 28 9 | Cl 89% |
| 73.4 | 136.3 | A | 0.323 | 0.0 | 14 34 52 | Cl 91% |
| 74.5 | 134.2 | A | 1.81 | 0.2 | 17 0 83 | Cl 94% |
| 75.8 | 132.0 | A | 3.61 | 0.3 | 0 83 17 | Cl 92% |
| 76.5 | 130.7 | A | 0.415 | 0.0 | 6 65 29 | Cl 93% |
| 76.9 | 130.0 | A | 1.73 | 0.1 | 40 43 17 | Cl 89% |
| 80.1 | 124.9 | A | 1.93 | 0.2 | 66 0 34 | Cl 89% |
| 80.8 | 123.7 | A | 0.215 | 0.0 | 22 59 19 | Cl 91% |
| 83.1 | 120.4 | A | 0.260 | 0.0 | 19 70 11 | Cl 90% |
| 83.7 | 119.5 | A | 0.188 | 0.0 | 35 0 65 | Cl 90% |
| 89.1 | 112.3 | A | 3.81 | 0.3 | 7 82 11 | Cl 98% |
| 92.6 | 108.0 | A | 1.32 | 0.1 | 13 39 48 | Cl 96% |
| 93.2 | 107.3 | A | 0.830 | 0.1 | 1 78 21 | Cl 96% |
| 96.5 | 103.6 | A | 0.801 | 0.1 | 0 97 3 | Cl 98% |
| 97.8 | 102.2 | A | 0.0593 | 0.0 | 38 61 0 | Cl 98% |
| 99.4 | 100.6 | A | 0.744 | 0.1 | 92 1 7 | Cl 95% |
| 99.8 | 100.2 | A | 0.845 | 0.1 | 86 6 8 | Cl 98% |
| 100.8 | 99.2 | A | 5.51 | 0.5 | 57 28 15 | Cl 98% |
| 104.2 | 96.0 | A | 0.255 | 0.0 | 91 9 0 | Cl 97% |
| 110.5 | 90.5 | A | 0.526 | 0.0 | 49 32 19 | Cl 100% |
| 112.0 | 89.2 | A | 1.41 | 0.1 | 86 5 9 | Cl 99% |
| 115.1 | 86.9 | A | 0.868 | 0.1 | 93 1 6 | Cl 99% |
| 116.5 | 85.8 | A | 1.59 | 0.1 | 99 0 1 | Cl 99% |
| 125.1 | 79.9 | A | 6.08 | 0.5 | 0 42 57 | Cl 100% |
| 141.4 | 70.7 | A | 0.0101 | 0.0 | 4 19 77 | Cl 100% |
| 166.9 | 59.9 | A | 0.226 | 0.0 | 8 59 34 | Cl 96% |
| 168.3 | 59.4 | A | 0.315 | 0.0 | 1 24 75 | Cl 96% |
| 173.0 | 57.8 | A | 0.0901 | 0.0 | 41 56 4 | Cl 88% |
| 175.4 | 57.0 | A | 0.0225 | 0.0 | 15 83 2 | Cl 87% |
| 281.7 | 35.5 | A | 0.159 | 0.0 | 23 65 12 | Cl 100% |
| 286.5 | 34.9 | A | 0.132 | 0.0 | 3 64 33 | Cl 95% |
| 336.1 | 29.8 | A | 0.222 | 0.0 | 88 9 3 | Cl 100% |
| 420.5 | 23.8 | A | 6.07 | 0.5 | 96 4 0 | Be 87%; stretches Be–Cl |
| 426.4 | 23.5 | A | 0.658 | 0.1 | 60 28 12 | Be 86%; stretches Be–Cl |
| 488.2 | 20.5 | A | 15.8 | 1.4 | 56 38 6 | Cl 100%; stretches Cl–Cl |
| 490.9 | 20.4 | A | 623 | 53.3 | 100 0 0 | Be 89%; stretches Be–Cl |
| 495.6 | 20.2 | A | 12.5 | 1.1 | 53 35 12 | Cl 100%; stretches Cl–Cl |
| 499.9 | 20.0 | A | 1.88 | 0.2 | 12 78 10 | Cl 100%; stretches Cl–Cl |
| 500.8 | 20.0 | A | 0.499 | 0.0 | 30 6 63 | Cl 100%; stretches Cl–Cl |
| 505.0 | 19.8 | A | 2.23 | 0.2 | 20 15 64 | Cl 100%; stretches Cl–Cl |
| 506.8 | 19.7 | A | 9.62 | 0.8 | 59 17 24 | Cl 100%; stretches Cl–Cl |
| 515.9 | 19.4 | A | 0.995 | 0.1 | 0 68 32 | Cl 100%; stretches Cl–Cl |
| 524.0 | 19.1 | A | 3.72 | 0.3 | 50 1 50 | Cl 100%; stretches Cl–Cl |
| 533.7 | 18.7 | A | 0.434 | 0.0 | 83 0 17 | Cl 100%; stretches Cl–Cl |
| 533.9 | 18.7 | A | 0.141 | 0.0 | 26 33 41 | Cl 100%; stretches Cl–Cl |
| 616.1 | 16.2 | A | 232 | 19.9 | 0 86 14 | Be 85%, Cl 15%; stretches Be–Cl |
| 622.6 | 16.1 | A | 200 | 17.1 | 1 14 85 | Be 85%, Cl 15%; stretches Be–Cl |
| 701.1 | 14.3 | A | 0.115 | 0.0 | 54 2 45 | Be 95%; stretches Be–Cl |

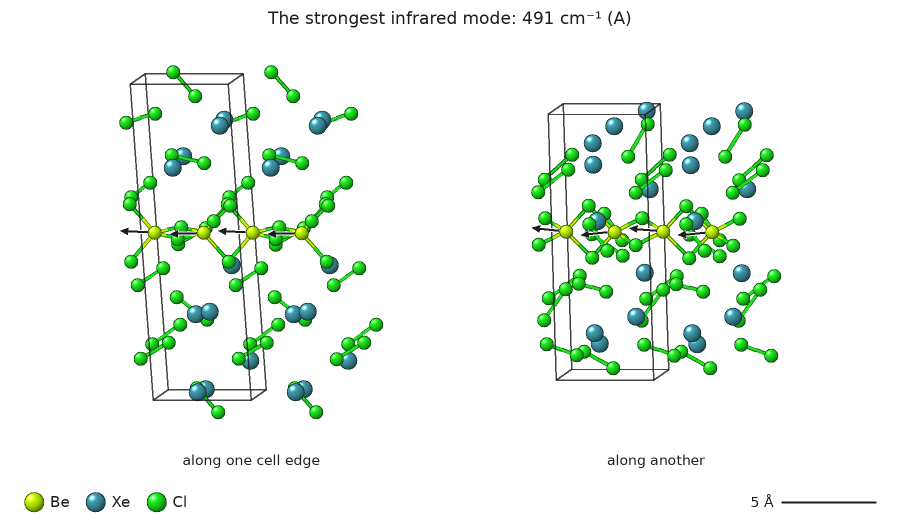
The strongest infrared mode of polymorph S42 of BeXe5Cl12, at 491 cm⁻¹ (A). Its kinetic energy and motion: Be 89%; stretches Be–Cl. The arrows give the atoms' displacements, much enlarged and seen along two edges of the cell. Those under 15% of the largest are left out.

## The spectrum

A line's oscillator tensor is S(αβ) = 4π(e²/4πε₀) p(α) p(β)/V, with e²/4πε₀ = 14.400 eV Å and V = 1278.35 Å³, times 521.47² to put it in cm⁻². With ε∞, from the permittivity's run, in the last row:

| cm⁻¹ | S xx | yy | zz | yz | xz | xy |
| --- | --- | --- | --- | --- | --- | --- |
| 12.9 | 0 | 2 | 0 | 0 | 0 | 0 |
| 13.8 | 3 | 0 | 0 | 0 | 1 | 1 |
| 16.7 | 10 | 0 | 0 | 0 | -1 | 0 |
| 18.4 | 7 | 0 | 1 | 0 | -3 | 1 |
| 19.4 | 1 | 0 | 1 | 0 | -1 | 0 |
| 19.9 | 1 | 0 | 0 | 0 | 0 | 1 |
| 22.0 | 1 | 0 | 2 | 0 | 1 | 0 |
| 23.4 | 0 | 0 | 0 | 0 | 0 | 0 |
| 23.9 | 0 | 0 | 0 | 0 | 0 | 0 |
| 24.5 | 1 | 0 | 2 | 0 | 2 | 0 |
| 25.2 | 1 | 3 | 0 | 0 | 0 | 2 |
| 25.7 | 3 | 12 | 0 | 1 | 1 | 6 |
| 26.4 | 3 | 0 | 2 | 0 | -2 | 0 |
| 27.6 | 13 | 2 | 6 | -4 | -9 | 5 |
| 29.5 | 1 | 2 | 1 | -1 | 1 | -1 |
| 30.3 | 1 | 12 | 0 | 0 | 0 | 3 |
| 30.8 | 1 | 1 | 0 | 0 | 0 | 1 |
| 31.4 | 9 | 2 | 0 | -1 | -2 | 4 |
| 32.0 | 14 | 1 | 1 | 1 | -5 | -4 |
| 33.0 | 0 | 4 | 0 | -1 | 0 | 0 |
| 34.2 | 1 | 4 | 0 | 0 | 0 | 2 |
| 34.5 | 3 | 15 | 0 | 2 | -1 | -6 |
| 35.9 | 2 | 7 | 4 | -5 | -3 | 4 |
| 37.0 | 6 | 4 | 5 | 4 | -6 | -5 |
| 37.8 | 0 | 1 | 2 | 1 | 0 | 0 |
| 38.9 | 2 | 1 | 2 | -1 | -2 | 1 |
| 39.4 | 0 | 41 | 0 | -4 | 0 | 4 |
| 40.4 | 7 | 1 | 0 | -1 | 1 | -3 |
| 41.8 | 2 | 18 | 1 | -4 | 1 | -5 |
| 42.6 | 16 | 25 | 0 | -2 | -1 | 20 |
| 43.2 | 14 | 6 | 3 | -4 | -7 | 9 |
| 44.3 | 2 | 2 | 12 | 5 | -5 | -2 |
| 45.1 | 31 | 16 | 2 | 6 | -9 | -22 |
| 46.8 | 10 | 11 | 6 | -8 | -7 | 10 |
| 47.4 | 9 | 5 | 0 | 0 | 0 | -7 |
| 47.6 | 12 | 12 | 6 | -9 | -9 | 12 |
| 48.7 | 4 | 6 | 0 | 0 | 0 | 5 |
| 49.1 | 14 | 8 | 2 | -4 | -5 | 10 |
| 50.2 | 4 | 0 | 8 | 1 | -5 | -1 |
| 50.7 | 72 | 2 | 3 | -3 | -15 | 13 |
| 51.9 | 0 | 8 | 0 | 0 | 0 | -1 |
| 53.2 | 12 | 10 | 4 | -6 | 7 | -11 |
| 54.3 | 18 | 22 | 4 | 9 | -8 | -20 |
| 56.1 | 0 | 75 | 0 | -3 | 0 | 5 |
| 56.7 | 21 | 3 | 31 | -10 | 25 | -8 |
| 58.1 | 0 | 10 | 2 | -5 | 0 | 1 |
| 59.2 | 16 | 206 | 4 | -30 | 8 | -57 |
| 60.0 | 22 | 24 | 1 | -4 | -4 | 23 |
| 60.8 | 86 | 22 | 16 | 19 | -37 | -43 |
| 62.0 | 1 | 12 | 0 | -1 | 0 | -4 |
| 62.9 | 20 | 12 | 5 | -8 | -10 | 15 |
| 63.1 | 2 | 3 | 3 | 3 | 3 | 2 |
| 65.3 | 55 | 2 | 2 | -2 | -11 | 11 |
| 66.1 | 11 | 41 | 9 | -19 | 10 | -21 |
| 66.9 | 1 | 17 | 3 | -7 | -2 | 4 |
| 68.2 | 184 | 11 | 12 | -11 | -47 | 45 |
| 70.8 | 41 | 0 | 16 | -2 | -26 | 3 |
| 72.7 | 69 | 31 | 9 | -17 | -26 | 47 |
| 73.4 | 4 | 9 | 13 | 11 | -7 | -6 |
| 74.5 | 25 | 0 | 118 | 4 | -54 | -2 |
| 75.8 | 0 | 237 | 48 | -107 | -1 | 2 |
| 76.5 | 2 | 21 | 9 | -14 | -4 | 7 |
| 76.9 | 54 | 59 | 23 | -37 | -35 | 57 |
| 80.1 | 100 | 0 | 52 | 0 | -72 | 0 |
| 80.8 | 4 | 10 | 3 | -6 | -3 | 6 |
| 83.1 | 4 | 14 | 2 | 6 | 3 | 7 |
| 83.7 | 5 | 0 | 10 | 0 | -7 | 0 |
| 89.1 | 21 | 247 | 33 | -90 | 26 | -73 |
| 92.6 | 13 | 40 | 50 | -45 | -26 | 23 |
| 93.2 | 0 | 51 | 14 | -27 | -3 | 5 |
| 96.5 | 0 | 62 | 2 | -10 | 0 | 2 |
| 97.8 | 2 | 3 | 0 | 0 | 0 | 2 |
| 99.4 | 54 | 1 | 4 | -1 | -15 | 6 |
| 99.8 | 58 | 4 | 5 | 5 | -17 | -15 |
| 100.8 | 249 | 122 | 63 | -88 | -126 | 175 |
| 104.2 | 18 | 2 | 0 | 0 | 0 | 6 |
| 110.5 | 20 | 13 | 8 | -10 | 13 | -16 |
| 112.0 | 96 | 5 | 10 | -7 | 31 | -22 |
| 115.1 | 64 | 1 | 4 | -2 | -16 | 8 |
| 116.5 | 123 | 1 | 1 | 1 | -13 | -8 |
| 125.1 | 2 | 202 | 276 | -236 | -26 | 22 |
| 141.4 | 0 | 0 | 1 | 0 | 0 | 0 |
| 166.9 | 1 | 10 | 6 | 8 | -3 | -4 |
| 168.3 | 0 | 6 | 19 | -11 | 2 | -1 |
| 173.0 | 3 | 4 | 0 | -1 | -1 | 3 |
| 175.4 | 0 | 1 | 0 | 0 | 0 | -1 |
| 281.7 | 3 | 8 | 2 | -4 | -2 | 5 |
| 286.5 | 0 | 7 | 3 | -5 | -1 | 1 |
| 336.1 | 15 | 2 | 1 | 1 | 3 | 5 |
| 420.5 | 462 | 17 | 0 | 1 | 4 | 88 |
| 426.4 | 31 | 15 | 6 | -9 | 14 | -21 |
| 488.2 | 701 | 472 | 73 | -186 | 227 | -575 |
| 490.9 | 49204 | 2 | 1 | 1 | 175 | 299 |
| 495.6 | 524 | 345 | 119 | -203 | -250 | 425 |
| 499.9 | 18 | 116 | 15 | -42 | 16 | -45 |
| 500.8 | 12 | 3 | 25 | 8 | -17 | -6 |
| 505.0 | 36 | 27 | 114 | -56 | -64 | 31 |
| 506.8 | 446 | 131 | 183 | -155 | -285 | 242 |
| 515.9 | 0 | 53 | 25 | -37 | -2 | 3 |
| 524.0 | 146 | 2 | 146 | -18 | -146 | 18 |
| 533.7 | 28 | 0 | 6 | 0 | 13 | -1 |
| 533.9 | 3 | 4 | 5 | -4 | -4 | 3 |
| 616.1 | 2 | 15811 | 2517 | -6309 | -74 | 185 |
| 622.6 | 136 | 2222 | 13468 | 5471 | 1355 | 551 |
| 701.1 | 5 | 0 | 4 | 1 | -4 | -1 |
| ε∞ | 2.693 | 2.581 | 2.473 | -0.145 | -0.144 | 0.055 |

Each line is a damped oscillator, which adds S/(ω₀² − ω² − iγω) to ε∞. A harmonic calculation gives no γ, so for drawing and tabulating the curves it is set to 3 cm⁻¹ plus 2% of ω₀, which is a setting and not a result. The peaks' heights rest on that, and their areas don't. With the complex index N = √ε, the reflectivity at normal incidence is |(N − 1)/(N + 1)|² and the absorption coefficient is 4πω Im N, with ω in cm⁻¹. Where a line is strong enough for its longitudinal frequency to lie well above it compared with the damping, the real part of the permittivity along its polarisation is negative over much of the range between the two, so light of that polarisation is strongly reflected there (a reststrahlen band), with a peak reflectivity that depends on the assumed damping. The permittivity has off-diagonal entries, which mix the polarisations, so these curves from its diagonal are approximate.

| cm⁻¹ | ε xx (real, imaginary) | ε yy (real, imaginary) | ε zz (real, imaginary) | Reflectivity along x, y, z (%) | Mean absorption (cm⁻¹) |
| --- | --- | --- | --- | --- | --- |
| 8 | 3.41, 0.02 | 3.11, 0.01 | 2.70, 0.00 | 8.9 7.6 5.9 | 0.338 |
| 16 | 3.46, 0.24 | 3.11, 0.03 | 2.72, 0.02 | 9.1 7.6 6.0 | 5.50 |
| 24 | 3.39, 0.14 | 3.26, 0.15 | 2.73, 0.07 | 8.8 8.3 6.0 | 9.99 |
| 32 | 3.28, 0.29 | 3.19, 0.25 | 2.69, 0.06 | 8.4 8.0 5.9 | 22.3 |
| 40 | 3.44, 0.22 | 3.12, 0.48 | 2.71, 0.07 | 9.0 8.0 6.0 | 36.8 |
| 48 | 3.33, 0.49 | 3.01, 0.37 | 2.68, 0.14 | 8.8 7.4 5.9 | 56.5 |
| 56 | 3.22, 0.37 | 3.26, 0.79 | 2.72, 0.19 | 8.2 9.0 6.1 | 89.0 |
| 64 | 3.16, 0.57 | 2.50, 0.45 | 2.69, 0.14 | 8.3 5.4 5.9 | 92.1 |
| 72 | 2.71, 0.60 | 2.90, 0.44 | 2.84, 0.35 | 6.5 7.1 6.7 | 125 |
| 80 | 2.66, 0.44 | 2.30, 0.35 | 2.34, 0.30 | 6.1 4.5 4.6 | 117 |
| 88 | 2.82, 0.14 | 2.71, 0.60 | 2.48, 0.14 | 6.5 6.6 5.0 | 99.6 |
| 96 | 3.08, 0.24 | 2.32, 0.35 | 2.43, 0.11 | 7.6 4.5 4.8 | 87.5 |
| 104 | 2.55, 0.33 | 2.24, 0.16 | 2.40, 0.08 | 5.5 4.0 4.7 | 78.2 |
| 112 | 2.77, 0.33 | 2.41, 0.07 | 2.49, 0.06 | 6.4 4.7 5.0 | 66.9 |
| 120 | 2.54, 0.13 | 2.55, 0.09 | 2.60, 0.10 | 5.3 5.3 5.5 | 50.9 |
| 128 | 2.68, 0.03 | 2.33, 0.15 | 2.25, 0.19 | 5.9 4.4 4.1 | 66.2 |
| 136 | 2.75, 0.02 | 2.44, 0.03 | 2.37, 0.03 | 6.1 4.8 4.5 | 12.6 |
| 144 | 2.79, 0.01 | 2.49, 0.01 | 2.42, 0.01 | 6.3 5.0 4.7 | 6.59 |
| 152 | 2.81, 0.01 | 2.52, 0.01 | 2.45, 0.01 | 6.4 5.1 4.8 | 4.70 |
| 160 | 2.84, 0.01 | 2.54, 0.01 | 2.47, 0.01 | 6.5 5.2 4.9 | 4.74 |
| 168 | 2.85, 0.01 | 2.55, 0.02 | 2.47, 0.03 | 6.6 5.3 4.9 | 11.8 |
| 176 | 2.86, 0.01 | 2.55, 0.01 | 2.47, 0.01 | 6.6 5.3 4.9 | 4.84 |
| 184 | 2.88, 0.01 | 2.57, 0.00 | 2.48, 0.00 | 6.7 5.3 5.0 | 2.87 |
| 192 | 2.89, 0.01 | 2.57, 0.00 | 2.48, 0.00 | 6.7 5.4 5.0 | 2.47 |
| 200 | 2.90, 0.00 | 2.58, 0.00 | 2.49, 0.00 | 6.7 5.4 5.0 | 2.32 |
| 208 | 2.91, 0.00 | 2.59, 0.00 | 2.49, 0.00 | 6.8 5.4 5.0 | 2.26 |
| 216 | 2.91, 0.01 | 2.59, 0.00 | 2.50, 0.00 | 6.8 5.5 5.1 | 2.27 |
| 224 | 2.92, 0.01 | 2.60, 0.00 | 2.50, 0.00 | 6.9 5.5 5.1 | 2.32 |
| 232 | 2.93, 0.01 | 2.60, 0.00 | 2.50, 0.00 | 6.9 5.5 5.1 | 2.40 |
| 240 | 2.94, 0.01 | 2.61, 0.00 | 2.50, 0.00 | 6.9 5.5 5.1 | 2.52 |
| 248 | 2.95, 0.01 | 2.61, 0.00 | 2.51, 0.00 | 7.0 5.5 5.1 | 2.67 |
| 256 | 2.96, 0.01 | 2.61, 0.00 | 2.51, 0.00 | 7.0 5.6 5.1 | 2.87 |
| 264 | 2.97, 0.01 | 2.62, 0.00 | 2.51, 0.00 | 7.0 5.6 5.1 | 3.15 |
| 272 | 2.98, 0.01 | 2.62, 0.00 | 2.51, 0.00 | 7.1 5.6 5.1 | 3.66 |
| 280 | 2.99, 0.01 | 2.62, 0.01 | 2.52, 0.00 | 7.1 5.6 5.1 | 5.60 |
| 288 | 3.00, 0.01 | 2.62, 0.00 | 2.52, 0.00 | 7.2 5.6 5.1 | 5.84 |
| 296 | 3.01, 0.01 | 2.62, 0.00 | 2.52, 0.00 | 7.2 5.6 5.1 | 4.66 |
| 304 | 3.02, 0.01 | 2.63, 0.00 | 2.52, 0.00 | 7.3 5.6 5.2 | 4.82 |
| 312 | 3.04, 0.01 | 2.63, 0.00 | 2.52, 0.00 | 7.3 5.6 5.2 | 5.26 |
| 320 | 3.05, 0.01 | 2.63, 0.00 | 2.52, 0.00 | 7.4 5.6 5.2 | 5.89 |
| 328 | 3.07, 0.01 | 2.64, 0.00 | 2.53, 0.00 | 7.5 5.7 5.2 | 6.91 |
| 336 | 3.08, 0.02 | 2.64, 0.00 | 2.53, 0.00 | 7.5 5.7 5.2 | 9.28 |
| 344 | 3.10, 0.02 | 2.64, 0.00 | 2.53, 0.00 | 7.6 5.7 5.2 | 8.61 |
| 352 | 3.12, 0.02 | 2.64, 0.00 | 2.53, 0.00 | 7.7 5.7 5.2 | 9.26 |
| 360 | 3.15, 0.02 | 2.65, 0.00 | 2.53, 0.00 | 7.8 5.7 5.2 | 10.4 |
| 368 | 3.17, 0.02 | 2.65, 0.00 | 2.53, 0.00 | 7.9 5.7 5.2 | 12.0 |
| 376 | 3.20, 0.03 | 2.65, 0.00 | 2.54, 0.00 | 8.0 5.7 5.2 | 13.9 |
| 384 | 3.24, 0.03 | 2.66, 0.00 | 2.54, 0.00 | 8.2 5.7 5.2 | 16.4 |
| 392 | 3.28, 0.04 | 2.66, 0.00 | 2.54, 0.00 | 8.3 5.8 5.2 | 19.8 |
| 400 | 3.33, 0.05 | 2.67, 0.00 | 2.54, 0.00 | 8.5 5.8 5.3 | 24.7 |
| 408 | 3.40, 0.06 | 2.67, 0.00 | 2.55, 0.00 | 8.8 5.8 5.3 | 33.9 |
| 416 | 3.48, 0.12 | 2.68, 0.01 | 2.55, 0.00 | 9.1 5.8 5.3 | 61.1 |
| 424 | 3.47, 0.15 | 2.68, 0.01 | 2.55, 0.00 | 9.1 5.8 5.3 | 78.5 |
| 432 | 3.57, 0.12 | 2.68, 0.01 | 2.56, 0.00 | 9.5 5.8 5.3 | 62.3 |
| 440 | 3.71, 0.13 | 2.69, 0.01 | 2.56, 0.00 | 10.1 5.9 5.3 | 70.5 |
| 448 | 3.90, 0.18 | 2.70, 0.01 | 2.57, 0.00 | 10.8 5.9 5.4 | 92.9 |
| 456 | 4.16, 0.27 | 2.71, 0.01 | 2.57, 0.01 | 11.8 5.9 5.4 | 133 |
| 464 | 4.55, 0.43 | 2.72, 0.01 | 2.58, 0.01 | 13.2 6.0 5.4 | 210 |
| 472 | 5.18, 0.83 | 2.74, 0.02 | 2.59, 0.01 | 15.5 6.1 5.4 | 378 |
| 480 | 6.25, 2.07 | 2.76, 0.05 | 2.60, 0.02 | 19.9 6.2 5.5 | 859 |
| 488 | 5.74, 6.64 | 2.74, 0.11 | 2.61, 0.03 | 28.9 6.1 5.5 | 2609 |
| 496 | -1.10, 4.94 | 2.69, 0.11 | 2.61, 0.05 | 36.6 5.9 5.5 | 3750 |
| 504 | -0.40, 1.63 | 2.67, 0.07 | 2.59, 0.06 | 25.3 5.8 5.5 | 2242 |
| 512 | 0.47, 0.73 | 2.67, 0.05 | 2.57, 0.05 | 6.6 5.8 5.4 | 1015 |
| 520 | 1.03, 0.40 | 2.69, 0.03 | 2.59, 0.04 | 0.9 5.9 5.5 | 470 |
| 528 | 1.36, 0.26 | 2.71, 0.02 | 2.59, 0.03 | 0.9 6.0 5.5 | 281 |
| 536 | 1.59, 0.17 | 2.74, 0.02 | 2.61, 0.02 | 1.4 6.1 5.5 | 184 |
| 544 | 1.76, 0.12 | 2.76, 0.02 | 2.63, 0.02 | 2.0 6.2 5.6 | 135 |
| 552 | 1.89, 0.09 | 2.79, 0.03 | 2.65, 0.02 | 2.5 6.3 5.7 | 113 |
| 560 | 1.98, 0.07 | 2.82, 0.04 | 2.67, 0.03 | 2.9 6.4 5.8 | 104 |
| 568 | 2.06, 0.06 | 2.86, 0.05 | 2.71, 0.04 | 3.2 6.6 5.9 | 106 |
| 576 | 2.12, 0.05 | 2.92, 0.07 | 2.75, 0.05 | 3.5 6.9 6.1 | 121 |
| 584 | 2.18, 0.04 | 3.00, 0.10 | 2.80, 0.07 | 3.7 7.2 6.4 | 154 |
| 592 | 2.22, 0.03 | 3.12, 0.17 | 2.88, 0.11 | 3.9 7.7 6.7 | 227 |
| 600 | 2.26, 0.03 | 3.30, 0.34 | 3.01, 0.20 | 4.0 8.5 7.3 | 401 |
| 608 | 2.29, 0.03 | 3.51, 0.85 | 3.19, 0.44 | 4.2 10.0 8.2 | 908 |
| 616 | 2.32, 0.03 | 2.69, 1.81 | 3.17, 1.08 | 4.3 10.4 9.3 | 2155 |
| 624 | 2.34, 0.03 | 1.70, 1.03 | 2.09, 1.48 | 4.4 4.7 7.7 | 2284 |
| 632 | 2.36, 0.02 | 1.81, 0.41 | 1.69, 0.61 | 4.5 2.7 2.9 | 1028 |
| 640 | 2.38, 0.02 | 2.01, 0.19 | 1.88, 0.25 | 4.5 3.1 2.6 | 445 |
| 648 | 2.40, 0.01 | 2.14, 0.11 | 2.03, 0.13 | 4.6 3.5 3.1 | 242 |
| 656 | 2.41, 0.01 | 2.22, 0.07 | 2.12, 0.08 | 4.7 3.9 3.5 | 153 |
| 664 | 2.43, 0.01 | 2.28, 0.05 | 2.18, 0.05 | 4.8 4.1 3.7 | 107 |
| 672 | 2.44, 0.01 | 2.32, 0.04 | 2.23, 0.04 | 4.8 4.3 3.9 | 79.3 |
| 680 | 2.45, 0.01 | 2.35, 0.03 | 2.26, 0.03 | 4.9 4.4 4.0 | 61.8 |
| 688 | 2.47, 0.01 | 2.38, 0.02 | 2.29, 0.02 | 4.9 4.6 4.2 | 50.0 |
| 696 | 2.48, 0.01 | 2.40, 0.02 | 2.31, 0.02 | 5.0 4.6 4.2 | 41.8 |
| 704 | 2.49, 0.01 | 2.42, 0.01 | 2.32, 0.01 | 5.0 4.7 4.3 | 35.6 |
| 712 | 2.49, 0.01 | 2.43, 0.01 | 2.34, 0.01 | 5.0 4.8 4.4 | 30.4 |
| 720 | 2.50, 0.01 | 2.44, 0.01 | 2.35, 0.01 | 5.1 4.8 4.4 | 26.4 |
| 728 | 2.51, 0.01 | 2.45, 0.01 | 2.36, 0.01 | 5.1 4.9 4.5 | 23.3 |
| 736 | 2.52, 0.01 | 2.46, 0.01 | 2.37, 0.01 | 5.1 4.9 4.5 | 20.8 |
| 744 | 2.52, 0.01 | 2.47, 0.01 | 2.37, 0.01 | 5.2 4.9 4.5 | 18.7 |
| 752 | 2.53, 0.00 | 2.48, 0.01 | 2.38, 0.01 | 5.2 5.0 4.6 | 16.9 |
| 760 | 2.54, 0.00 | 2.48, 0.01 | 2.39, 0.01 | 5.2 5.0 4.6 | 15.4 |
| 768 | 2.54, 0.00 | 2.49, 0.00 | 2.39, 0.00 | 5.2 5.0 4.6 | 14.2 |
| 776 | 2.55, 0.00 | 2.49, 0.00 | 2.40, 0.00 | 5.3 5.0 4.6 | 13.0 |
| 784 | 2.55, 0.00 | 2.50, 0.00 | 2.40, 0.00 | 5.3 5.1 4.6 | 12.1 |
| 792 | 2.56, 0.00 | 2.50, 0.00 | 2.40, 0.00 | 5.3 5.1 4.7 | 11.2 |
| 800 | 2.56, 0.00 | 2.51, 0.00 | 2.41, 0.00 | 5.3 5.1 4.7 | 10.5 |
| 808 | 2.56, 0.00 | 2.51, 0.00 | 2.41, 0.00 | 5.3 5.1 4.7 | 9.80 |

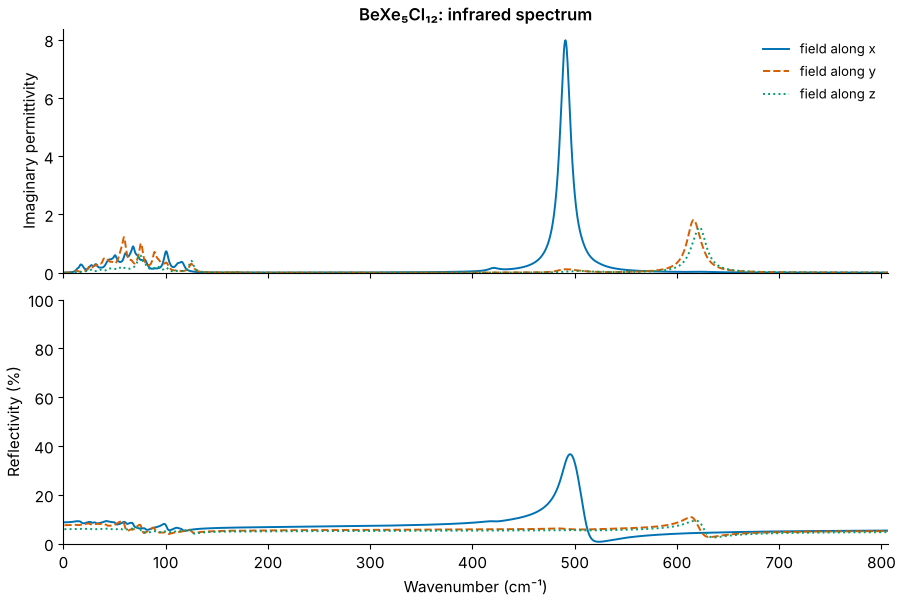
The imaginary permittivity (top) and the reflectivity at normal incidence (bottom) of polymorph S42 of BeXe5Cl12, for light polarised along each Cartesian axis. Each line has an assumed width of 3 cm⁻¹ plus 2% of its frequency.

Without damping, the widest bands of negative permittivity are 491–506 cm⁻¹ along x; 616–620 cm⁻¹ along y; 623–627 cm⁻¹ along z.

## Error bars

The whole strength is 1169 ± 4 km/mol per formula unit. Worked out again, it changes by 3.6 with the Born charges raised by the program's estimate of their error. With the field's response in HSE06 instead it is 1117 km/mol per formula unit, which the error bar leaves out.

The error bars are numerical, and rounded up. They leave out the functional's own error, which is usually the larger, and all effects of temperature.

## Limits

Widths are assumed. Overtones, combinations, free carriers and the shifts that a powder's grains cause are left out.
